# The vibrations of Ta5Sb4As5Se8N18

The nominal charges in Ta5Sb4As5Se8N18 are Ta +5, Sb +5, As +5, Se -2 and N -3. These are the harmonic vibrations of its low states, in a learned interatomic potential.

## S1, at 0.0 meV/atom

Harmonic phonons, in a supercell of 120 atoms: the mean frequency is 8.75 THz and the highest 70.66 THz.
This small supercell only interpolates most wave vectors, so imaginary modes in it are weak evidence of instability. They came out at q = (0.5, 0, 0.5), 1.28i THz (its cell is too large to follow); q = (0.5, 0, 0), 1.28i THz (its cell is too large to follow); q = (0.5, 0.5, 0), 1.26i THz (its cell is too large to follow); q = (0.5, 0.5, 0.5), 1.26i THz (its cell is too large to follow).
On the mesh, 1.1% of the modes came out below 0.3i THz. Imaginary modes count as real in what follows.
The zero-point energy is 54.4 meV/atom. The vibrational free energy is -16.6 meV/atom at 300 K and -351.4 at 900 K, with entropies of 4.72 and 7.73 k per atom.

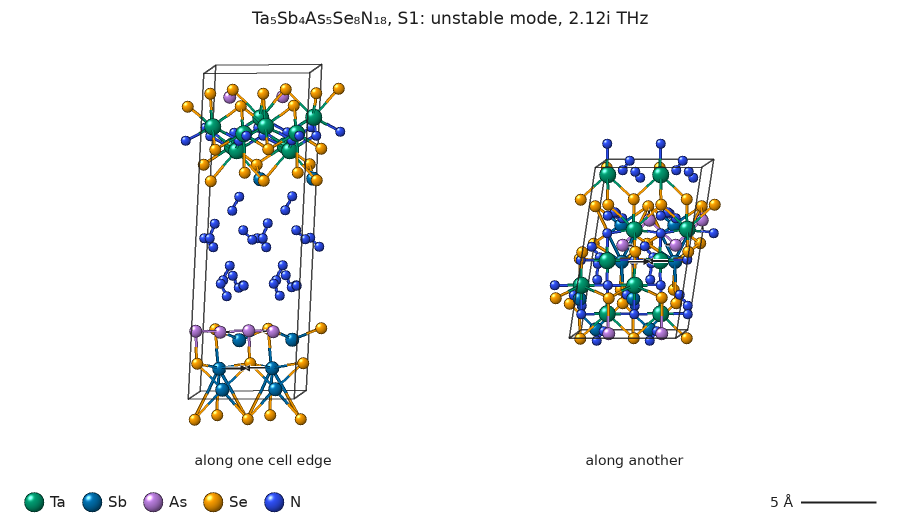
The softest mode of S1 among the wave vectors that the supercell holds, 2.12i THz at q = (0.5, 0.5, 0) in the primitive cell's axes, which is 94% Sb by kinetic energy. Moved along it and relaxed, the structure fell by 3.3 meV/atom. The arrows give the atoms' displacements, much enlarged and seen along two edges of the cell. Those under 15% of the largest are left out.

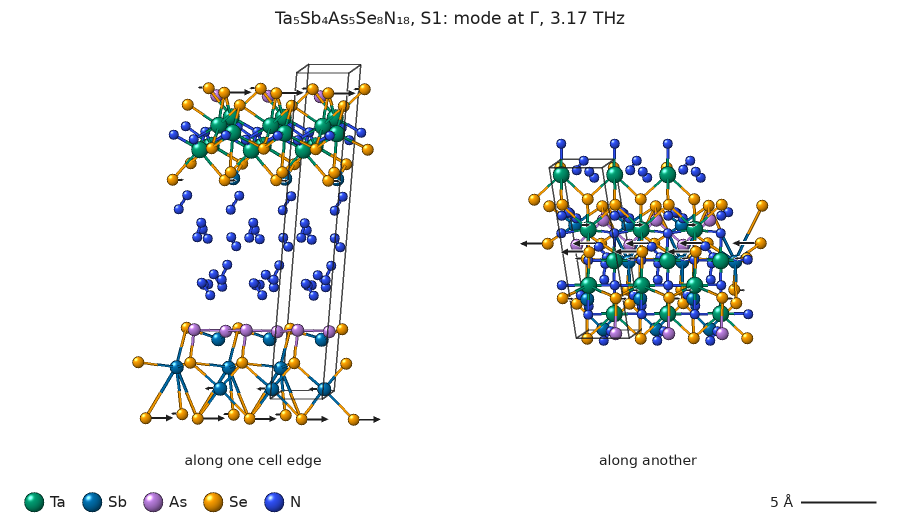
The mode at Γ in which Se carries most of the motion, in S1: 3.17 THz (106 cm⁻¹). By kinetic energy it is 78% Se and 17% Sb. The arrows give the atoms' displacements, much enlarged and seen along two edges of the cell. Those under 15% of the largest are left out.

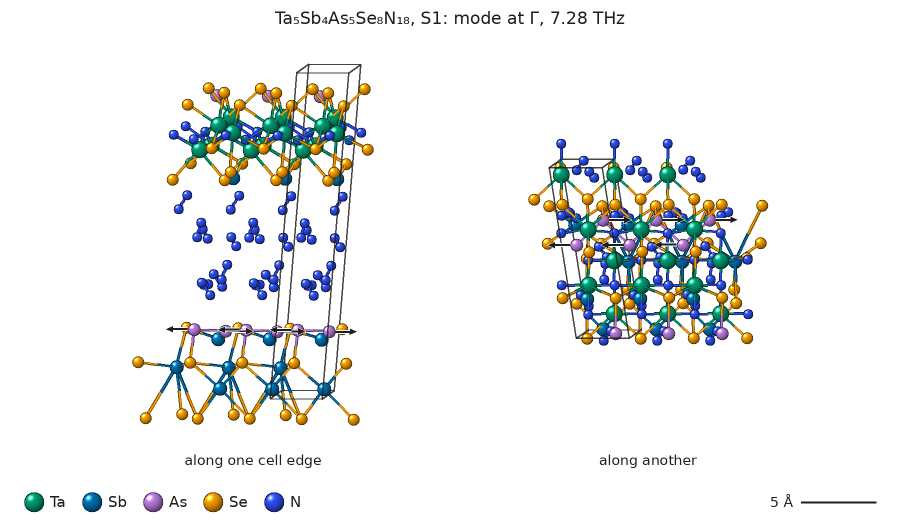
The mode at Γ in which As carries most of the motion, in S1: 7.28 THz (243 cm⁻¹). By kinetic energy it is 100% As. The arrows give the atoms' displacements, much enlarged and seen along two edges of the cell. Those under 15% of the largest are left out.

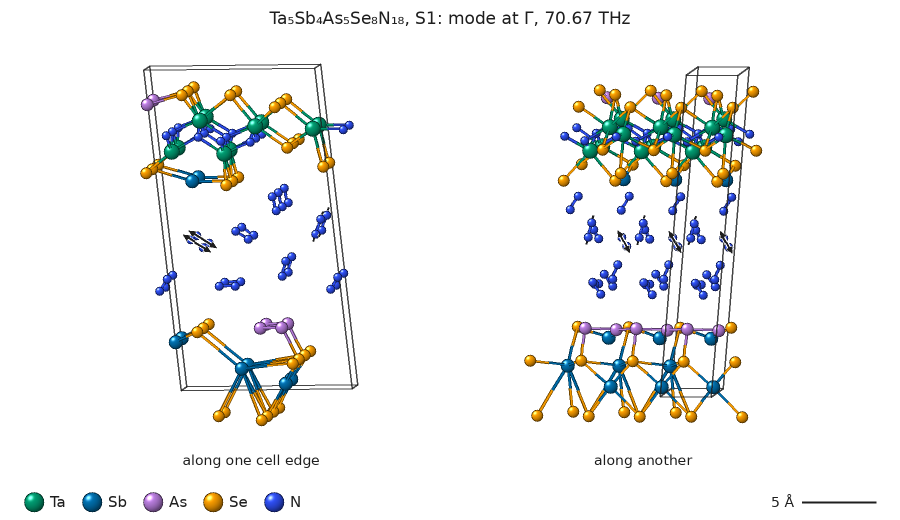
The highest mode at Γ, in S1: 70.67 THz (2357 cm⁻¹). By kinetic energy it is 100% N. The arrows give the atoms' displacements, much enlarged and seen along two edges of the cell. Those under 15% of the largest are left out.

## S2, at +4.7 meV/atom

Harmonic phonons, in a supercell of 120 atoms: the mean frequency is 8.70 THz and the highest 70.66 THz.
This small supercell only interpolates most wave vectors, so imaginary modes in it are weak evidence of instability. They came out at q = (0.5, 0.5, 0.5), 1.56i THz (its cell is too large to follow); q = (0.5, 0.5, 0), 1.56i THz (its cell is too large to follow); q = (0.5, 0, 0.5), 1.55i THz (its cell is too large to follow); q = (0.5, 0, 0), 1.55i THz (its cell is too large to follow).
On the mesh, 2.2% of the modes came out below 0.3i THz. Imaginary modes count as real in what follows.
The zero-point energy is 54.2 meV/atom. The vibrational free energy is -17.2 meV/atom at 300 K and -353.3 at 900 K, with entropies of 4.74 and 7.76 k per atom.

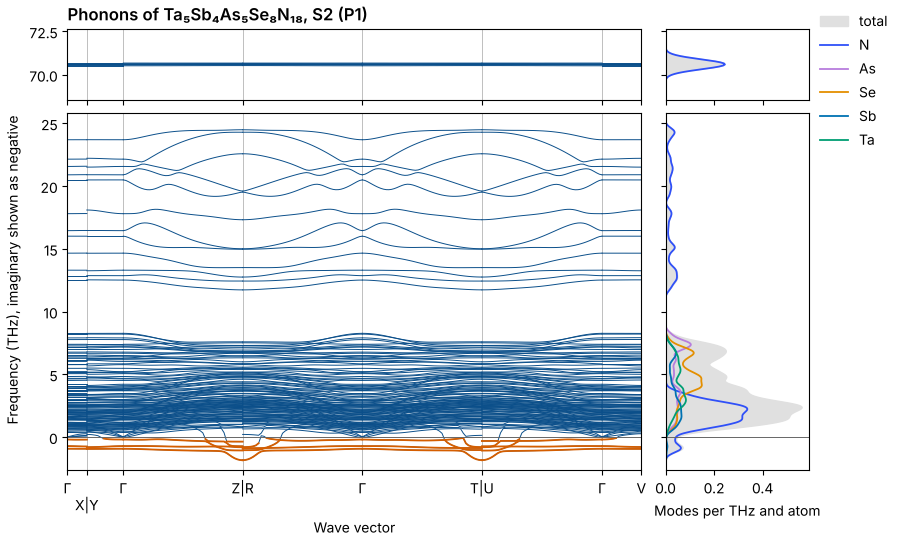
The phonon dispersion of S2, at +4.7 meV/atom, and its density of states by element, from finite displacements in a supercell of 960 atoms in the learned potential, with no splitting of longitudinal and transverse optical modes at Γ (the frequency axis is broken). Branches fall to 1.84i THz, and 2.1% of all modes lie below 0.3i THz, so it is dynamically unstable. The top tenth of the frequency range, which ends near 70.7 THz, is 100% N by kinetic energy.

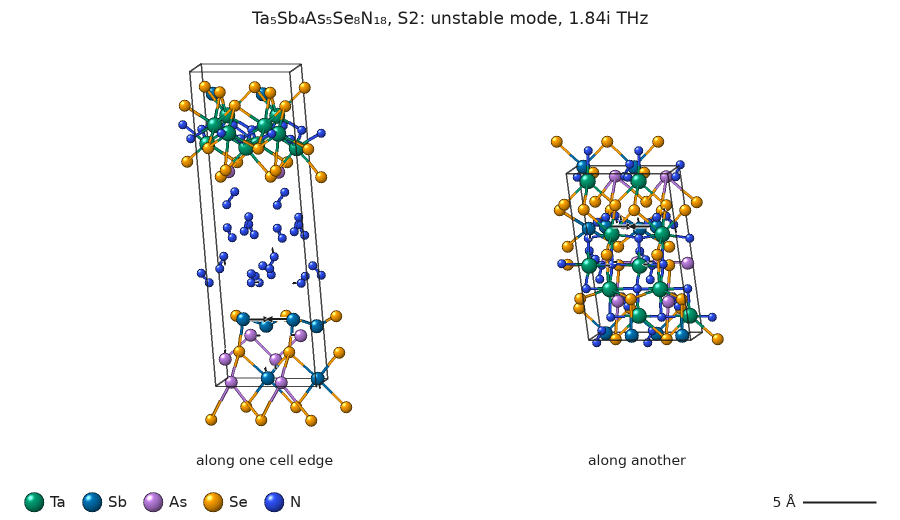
The softest mode of S2 among the wave vectors that the supercell holds, 1.84i THz at q = (0.5, 0, 0.5) in the primitive cell's axes, which is 91% Sb by kinetic energy. Moved along it and relaxed, the structure fell by 3.5 meV/atom. The arrows give the atoms' displacements, much enlarged and seen along two edges of the cell. Those under 15% of the largest are left out.

## S3, at +5.7 meV/atom

Harmonic phonons, in a supercell of 120 atoms: the mean frequency is 8.68 THz and the highest 70.66 THz.
This small supercell only interpolates most wave vectors, so imaginary modes in it are weak evidence of instability. They came out at q = (0.5, 0, 0.5), 1.29i THz (its cell is too large to follow); q = (0.5, 0, 0), 1.29i THz (its cell is too large to follow); q = (0.5, 0.5, 0.5), 1.29i THz (its cell is too large to follow); q = (0.5, 0.5, 0), 1.29i THz (its cell is too large to follow).
On the mesh, 2.2% of the modes came out below 0.3i THz. Imaginary modes count as real in what follows.
The zero-point energy is 54.1 meV/atom. The vibrational free energy is -18.5 meV/atom at 300 K and -357.3 at 900 K, with entropies of 4.79 and 7.81 k per atom.

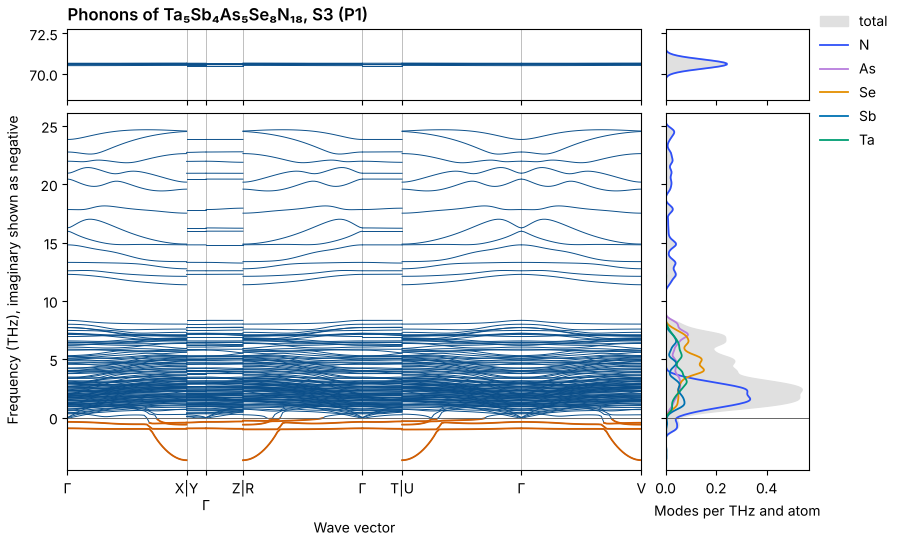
The phonon dispersion of S3, at +5.7 meV/atom, and its density of states by element, from finite displacements in a supercell of 960 atoms in the learned potential, with no splitting of longitudinal and transverse optical modes at Γ (the frequency axis is broken). Branches fall to 3.66i THz, and 2.1% of all modes lie below 0.3i THz, so it is dynamically unstable. The top tenth of the frequency range, which ends near 70.7 THz, is 100% N by kinetic energy.

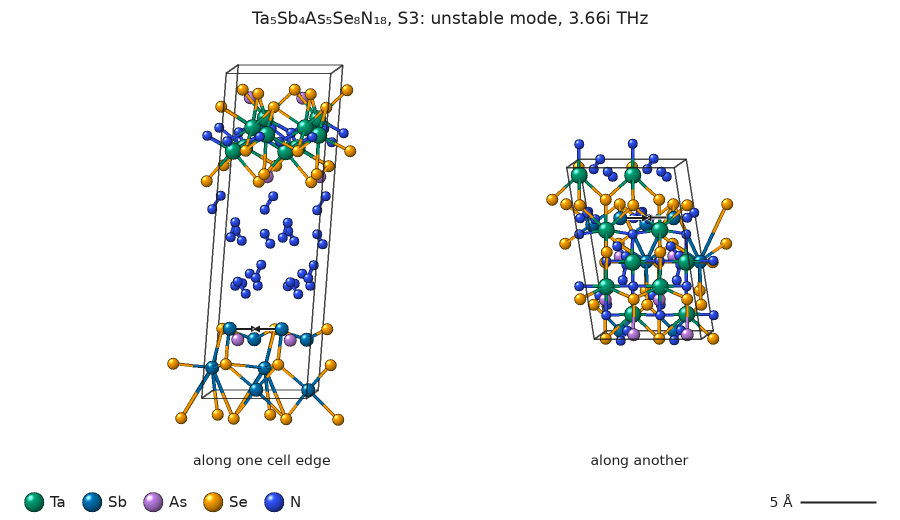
The softest mode of S3 among the wave vectors that the supercell holds, 3.66i THz at q = (0.5, 0, 0) in the primitive cell's axes, which is 97% Sb by kinetic energy. Moved along it and relaxed, the structure fell by 3.2 meV/atom. The arrows give the atoms' displacements, much enlarged and seen along two edges of the cell. Those under 15% of the largest are left out.
